# The search for the structures of Mg5Sb4S2O9

The nominal charges in Mg5Sb4S2O9 are Mg +2, Sb +3, S -2 and O -2. A search relaxed 32130 starts, in cells of up to 60 atoms, and found 4055 distinct states, numbered from the lowest. These energies come from a learned interatomic potential, not from DFT, and are for static structures at zero pressure. They are in meV per atom above the lowest state. A structure is given by its space group, its conventional cell in Å and degrees, and one atom of each site, with its Wyckoff position and fractional coordinates. Wave vectors and meshes refer to the primitive cell that was calculated, which isn't always the one printed. An atom's neighbours are those within 1.2 times the distance of its nearest, with each distance scaled by the two atoms' covalent radii, and any within the sum of those radii.

## The course of the search

Of the states, 1 lies within 5 meV/atom of the lowest, 18 within 10, 403 within 25, 1467 within 50 and 2204 within 100. After the first search, 3 more lineages each began from starts of their own, and then all were merged. Before the merger the first search ended at +12.1 meV/atom, and the others at +7.1, +6.8 and +7.1. No start reached the lowest state directly: it came from changing or reordering another, so a lower state may well exist. Within 50 meV/atom of it, starts reached 1457 states, 1077 of them only once and 98 twice. By the Chao1 estimate about 5853 more in that range were missed.

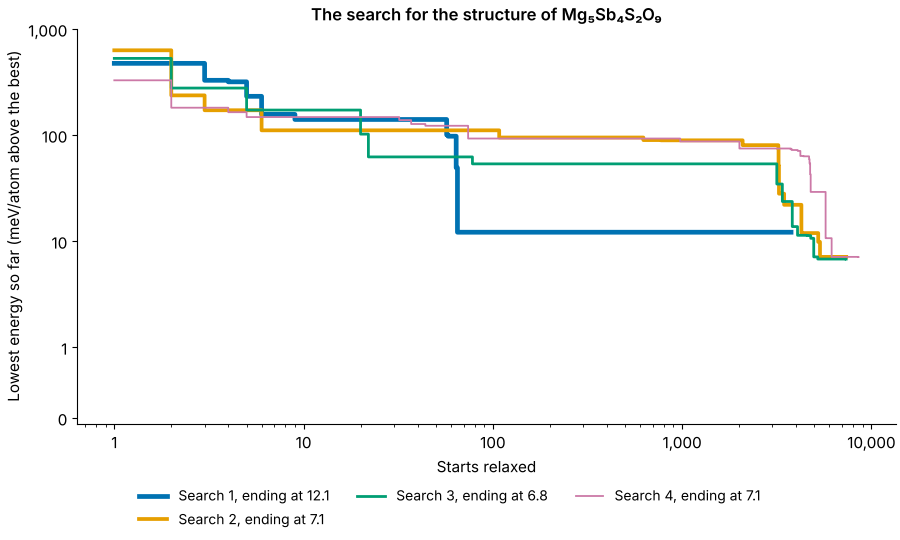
The lowest energy against the number of starts in 4 independent searches, which ended at 12.1, 7.1, 6.8 and 7.1 meV/atom above the lowest state. They were then merged, and 4,950 more starts, not shown, lowered it by 6.8 meV/atom. The energy axis is linear up to 1 meV/atom and logarithmic above.

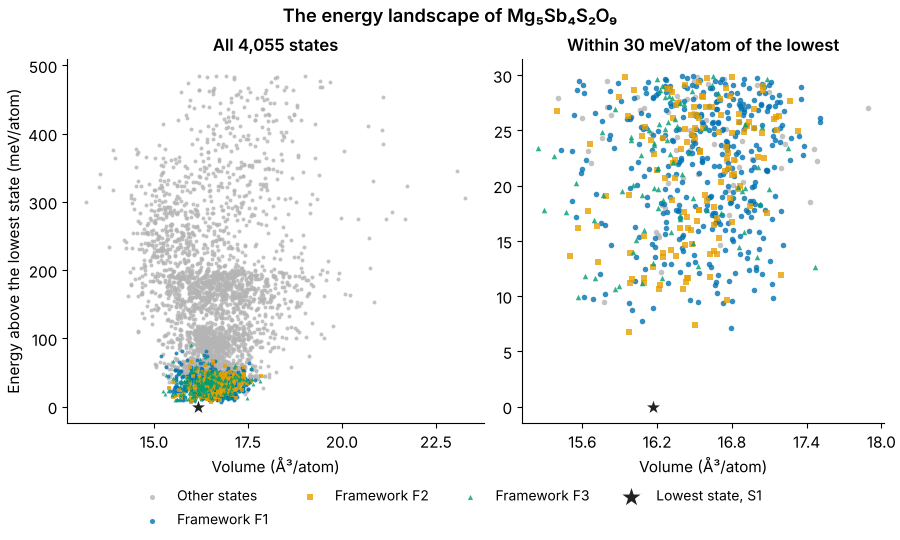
The energy and volume of the 4,055 states that the search relaxed fully, of which 631 lie within 30 meV/atom of the lowest. The lowest, S1, has space group P-1 and 16.17 Å³/atom. Only the lower starts were followed to the end, so high states are under-counted. A framework's colour marks any state that loosely matches its geometry, in a cell of any size.

## The low-lying structures

S1, with 40 atoms in the cell that was calculated:
P-1; a 7.967, b 8.104, c 10.855, α 98.3, β 106.7, γ 100.1
Mg 1c 0.000 0.500 0.000
Mg 2i 0.787 0.486 0.708
Mg 2i 0.455 0.615 0.614
Mg 2i 0.222 0.459 0.804
Mg 2i 0.593 0.420 0.902
Mg 1g 0.000 0.500 0.500
Sb 2i 0.676 0.784 0.946
Sb 2i 0.348 0.186 0.586
Sb 2i 0.843 0.123 0.787
Sb 2i 0.102 0.770 0.734
S 2i 0.931 0.230 0.617
S 2i 0.530 0.975 0.675
O 2i 0.048 0.609 0.842
O 2i 0.880 0.640 0.597
O 2i 0.452 0.636 0.939
O 2i 0.226 0.607 0.658
O 2i 0.654 0.644 0.779
O 2i 0.788 0.339 0.850
O 2i 0.373 0.307 0.759
O 2i 0.190 0.370 0.966
O 2i 0.531 0.374 0.568
Mg has 5 or 6 S/O at 1.94–2.81 Å (uncounted ones from 2.46); Sb has 3 S/O at 1.93–2.56 Å.
Volume 16.17 Å³/atom. Energy 0.0 meV/atom.
By those neighbours, the Mg polyhedra share corners and edges with one another and form sheets; the Sb polyhedra share corners with one another and form isolated groups. All the bonds between cations and anions together form a three-dimensional network.

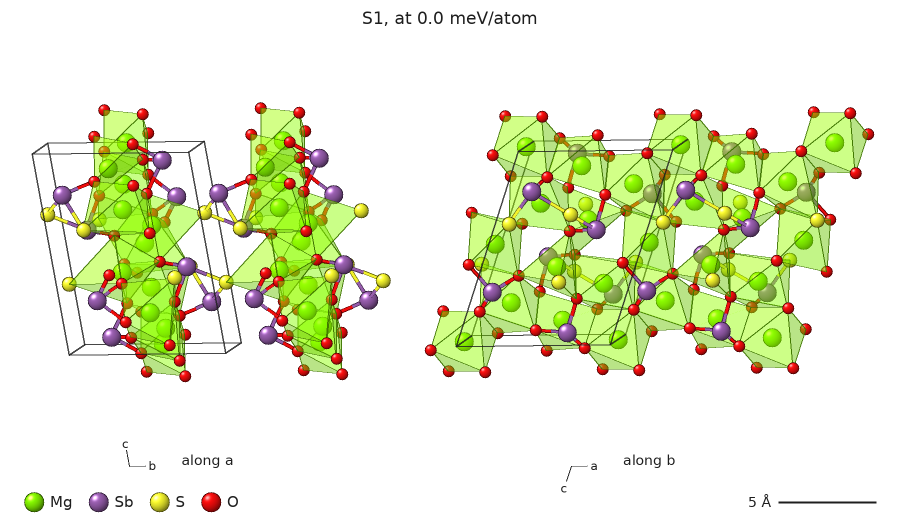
S1, at 0.0 meV/atom, seen along a (left) and along b (right), with its conventional cell outlined. Polyhedra are drawn round Mg.

S2, with 40 atoms in the cell that was calculated:
P1; a 8.115, b 9.380, c 10.417, α 64.5, β 88.4, γ 65.3
Mg 0.001 0.039 0.323
Mg 0.678 0.538 0.075
Mg 0.287 0.135 0.444
Mg 0.096 0.876 0.648
Mg 0.536 0.733 0.722
Mg 0.962 0.610 0.826
Mg 0.694 0.996 0.564
Mg 0.306 0.599 0.953
Mg 0.074 0.398 0.156
Mg 0.548 0.258 0.245
Sb 0.834 0.877 0.938
Sb 0.376 0.464 0.696
Sb 0.803 0.287 0.966
Sb 0.371 0.997 0.821
Sb 0.822 0.338 0.449
Sb 0.426 0.984 0.229
Sb 0.850 0.719 0.473
Sb 0.325 0.552 0.307
S 0.060 0.838 0.188
S 0.376 0.738 0.522
S 0.137 0.429 0.592
S 0.415 0.241 0.028
O 0.051 0.119 0.499
O 0.455 0.013 0.639
O 0.771 0.702 0.658
O 0.848 0.458 0.250
O 0.197 0.605 0.775
O 0.286 0.838 0.809
O 0.629 0.794 0.927
O 0.574 0.512 0.896
O 0.918 0.427 0.984
O 0.037 0.642 0.000
O 0.444 0.540 0.138
O 0.780 0.223 0.166
O 0.869 0.913 0.742
O 0.188 0.125 0.263
O 0.268 0.369 0.299
O 0.667 0.235 0.426
O 0.541 0.021 0.373
O 0.932 0.881 0.486
Mg has 4 to 6 S/O at 1.95–2.82 Å (uncounted ones from 2.35); Sb has 3 S/O at 1.93–2.51 Å.
Volume 15.97 Å³/atom. Energy +6.8 meV/atom.
By those neighbours, the Mg polyhedra share corners and edges with one another and form sheets; the Sb polyhedra share corners with one another and form isolated groups. All the bonds between cations and anions together form a three-dimensional network.

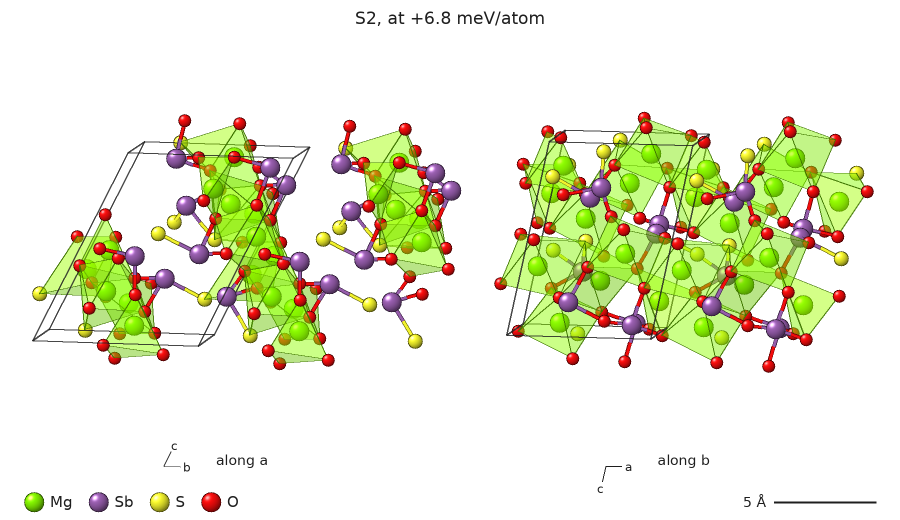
S2, at +6.8 meV/atom, seen along a (left) and along b (right), with its conventional cell outlined. Polyhedra are drawn round Mg.

S3, with 20 atoms in the cell that was calculated:
P1; a 5.222, b 8.115, c 8.896, α 107.4, β 94.1, γ 108.3
Mg 0.893 0.828 0.549
Mg 0.355 0.671 0.641
Mg 0.130 0.224 0.587
Mg 0.514 0.028 0.509
Mg 0.640 0.403 0.453
Sb 0.809 0.523 0.791
Sb 0.032 0.961 0.241
Sb 0.281 0.579 0.232
Sb 0.530 0.087 0.855
S 0.903 0.325 0.236
S 0.385 0.849 0.965
O 0.628 0.919 0.676
O 0.957 0.631 0.626
O 0.809 0.293 0.636
O 0.236 0.051 0.677
O 0.440 0.466 0.676
O 0.168 0.794 0.348
O 0.509 0.605 0.427
O 0.340 0.160 0.395
O 0.827 0.983 0.416
Mg has 5 or 6 S/O at 1.95–2.78 Å; Sb has 3 S/O at 1.95–2.37 Å.
Volume 16.79 Å³/atom. Energy +7.1 meV/atom.
By those neighbours, the Mg polyhedra share corners and edges with one another and form sheets; the Sb polyhedra share corners with one another and form isolated groups. All the bonds between cations and anions together form sheets.

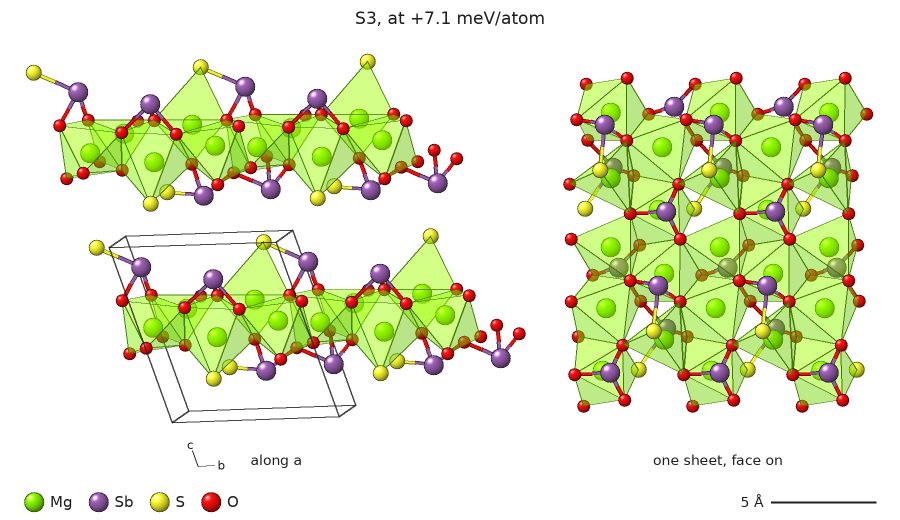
S3, at +7.1 meV/atom, seen along a (left) and as one sheet, face on (right), with its conventional cell outlined. Polyhedra are drawn round Mg.

S4, with 40 atoms in the cell that was calculated:
P1; a 8.085, b 8.465, c 10.537, α 96.9, β 109.0, γ 99.7
Mg 0.990 0.500 0.000
Mg 0.767 0.495 0.695
Mg 0.389 0.540 0.599
Mg 0.159 0.412 0.772
Mg 0.577 0.417 0.882
Mg 0.985 0.542 0.495
Mg 0.770 0.538 0.194
Mg 0.405 0.589 0.105
Mg 0.215 0.534 0.297
Mg 0.569 0.417 0.392
Sb 0.672 0.781 0.932
Sb 0.337 0.175 0.564
Sb 0.826 0.137 0.791
Sb 0.203 0.771 0.815
Sb 0.662 0.777 0.452
Sb 0.323 0.239 0.059
Sb 0.930 0.251 0.284
Sb 0.156 0.877 0.202
S 0.890 0.228 0.603
S 0.512 0.995 0.699
S 0.052 0.776 0.374
S 0.453 0.021 0.324
O 0.025 0.603 0.837
O 0.788 0.604 0.541
O 0.421 0.705 0.944
O 0.201 0.607 0.668
O 0.609 0.618 0.769
O 0.778 0.349 0.846
O 0.348 0.327 0.729
O 0.172 0.374 0.956
O 0.518 0.354 0.556
O 0.780 0.621 0.027
O 0.445 0.631 0.449
O 0.205 0.663 0.143
O 0.621 0.661 0.269
O 0.958 0.402 0.162
O 0.778 0.383 0.332
O 0.346 0.377 0.226
O 0.137 0.402 0.430
O 0.525 0.394 0.048
Mg has 4 to 6 S/O at 1.94–2.81 Å (uncounted ones from 2.36); Sb has 3 S/O at 1.93–2.51 Å.
Volume 16.50 Å³/atom. Energy +7.3 meV/atom.
By those neighbours, the Mg polyhedra share corners and edges with one another and form sheets; the Sb polyhedra share corners with one another and form isolated groups. All the bonds between cations and anions together form sheets.

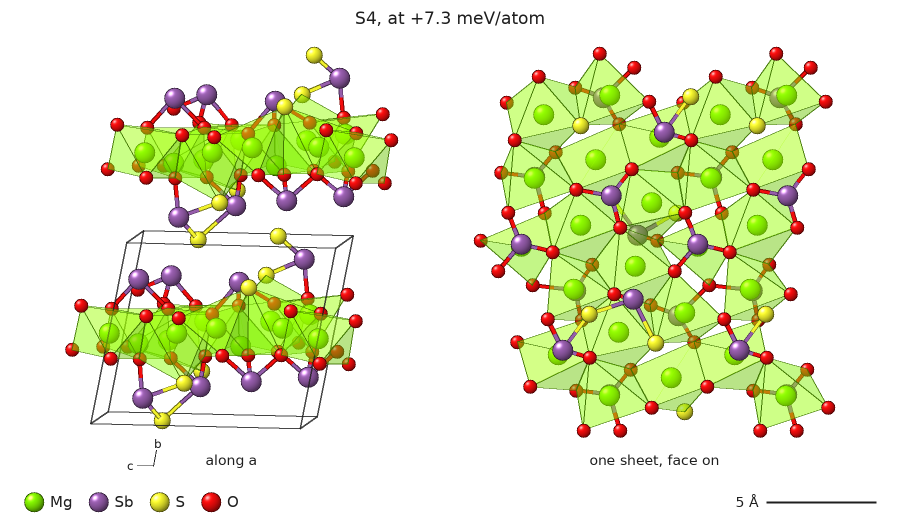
S4, at +7.3 meV/atom, seen along a (left) and as one sheet, face on (right), with its conventional cell outlined. Polyhedra are drawn round Mg.

S5, with 40 atoms in the cell that was calculated:
P1; a 7.952, b 8.055, c 10.912, α 97.1, β 107.1, γ 101.2
Mg 0.310 0.471 0.456
Mg 0.107 0.487 0.148
Mg 0.769 0.596 0.050
Mg 0.544 0.466 0.243
Mg 0.904 0.401 0.340
Mg 0.302 0.434 0.959
Mg 0.089 0.516 0.639
Mg 0.719 0.573 0.536
Mg 0.524 0.495 0.739
Mg 0.858 0.371 0.825
Sb 0.006 0.767 0.383
Sb 0.666 0.167 0.027
Sb 0.194 0.149 0.212
Sb 0.418 0.786 0.116
Sb 0.969 0.799 0.850
Sb 0.628 0.202 0.495
Sb 0.206 0.198 0.709
Sb 0.466 0.856 0.648
S 0.400 0.726 0.320
S 0.878 0.978 0.106
S 0.380 0.743 0.818
S 0.783 0.006 0.757
O 0.186 0.617 0.019
O 0.779 0.619 0.380
O 0.540 0.595 0.089
O 0.961 0.621 0.216
O 0.266 0.318 0.110
O 0.110 0.332 0.294
O 0.677 0.292 0.195
O 0.500 0.365 0.403
O 0.847 0.358 0.006
O 0.128 0.608 0.478
O 0.785 0.612 0.873
O 0.526 0.640 0.596
O 0.941 0.669 0.683
O 0.262 0.365 0.605
O 0.086 0.356 0.787
O 0.654 0.341 0.661
O 0.429 0.325 0.849
O 0.859 0.341 0.501
Mg has 4 to 6 S/O at 1.94–2.79 Å (uncounted ones from 2.40); Sb has 3 S/O at 1.92–2.54 Å.
Volume 16.08 Å³/atom. Energy +7.8 meV/atom.
By those neighbours, the Mg polyhedra share corners and edges with one another and form sheets; the Sb polyhedra share corners with one another and form isolated groups. All the bonds between cations and anions together form sheets.

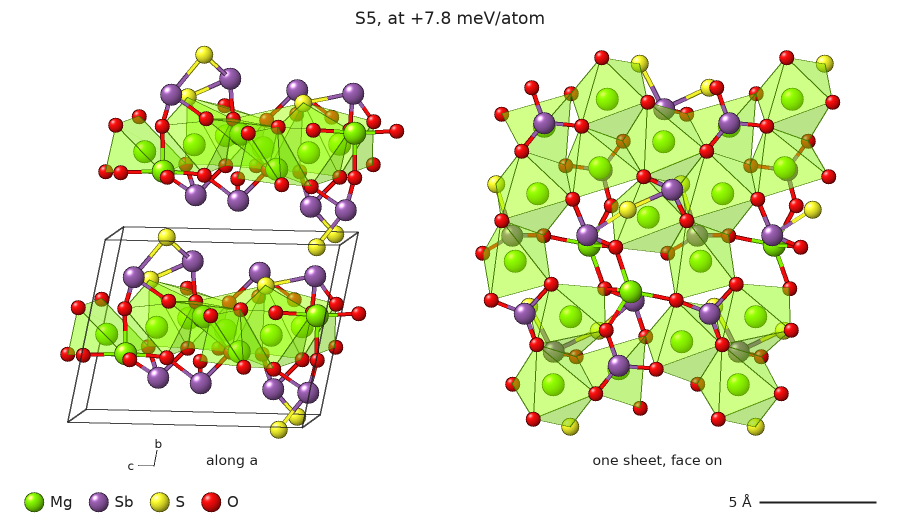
S5, at +7.8 meV/atom, seen along a (left) and as one sheet, face on (right), with its conventional cell outlined. Polyhedra are drawn round Mg where four to nine neighbours enclose it.

S6, with 40 atoms in the cell that was calculated:
P1; a 7.987, b 8.047, c 10.773, α 96.9, β 106.9, γ 100.7
Mg 0.319 0.491 0.442
Mg 0.104 0.471 0.145
Mg 0.760 0.584 0.055
Mg 0.507 0.433 0.230
Mg 0.917 0.410 0.334
Mg 0.296 0.434 0.951
Mg 0.100 0.530 0.639
Mg 0.732 0.579 0.551
Mg 0.524 0.498 0.737
Mg 0.860 0.372 0.825
Sb 0.050 0.795 0.374
Sb 0.665 0.163 0.030
Sb 0.183 0.132 0.206
Sb 0.415 0.754 0.155
Sb 0.976 0.796 0.867
Sb 0.641 0.212 0.492
Sb 0.207 0.202 0.699
Sb 0.481 0.866 0.656
S 0.761 0.777 0.397
S 0.869 0.968 0.114
S 0.387 0.750 0.824
S 0.792 0.010 0.770
O 0.354 0.609 0.276
O 0.185 0.616 0.022
O 0.529 0.577 0.090
O 0.957 0.607 0.220
O 0.250 0.291 0.094
O 0.111 0.321 0.292
O 0.680 0.295 0.200
O 0.503 0.366 0.402
O 0.845 0.350 0.007
O 0.128 0.619 0.474
O 0.784 0.610 0.880
O 0.528 0.647 0.594
O 0.951 0.667 0.699
O 0.265 0.376 0.598
O 0.085 0.357 0.780
O 0.660 0.347 0.660
O 0.427 0.323 0.843
O 0.857 0.378 0.496
Mg has 4 to 6 S/O at 1.94–2.71 Å (uncounted ones from 2.39); Sb has 3 S/O at 1.91–2.59 Å.
Volume 16.00 Å³/atom. Energy +8.7 meV/atom.
By those neighbours, the Mg polyhedra share corners and edges with one another and form sheets; the Sb polyhedra share corners with one another and form isolated groups. All the bonds between cations and anions together form sheets.

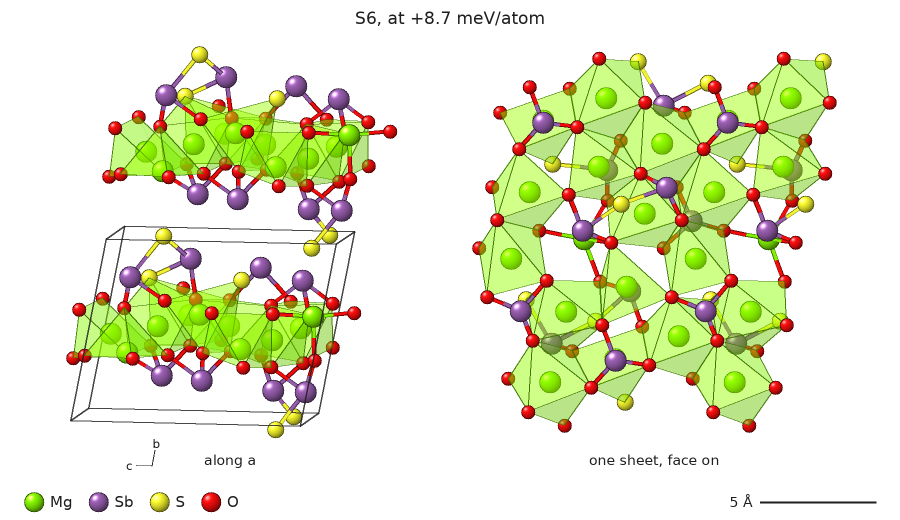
S6, at +8.7 meV/atom, seen along a (left) and as one sheet, face on (right), with its conventional cell outlined. Polyhedra are drawn round Mg where four to nine neighbours enclose it.

S7, with 40 atoms in the cell that was calculated:
P1; a 8.021, b 8.166, c 10.690, α 96.5, β 107.3, γ 100.5
Mg 0.321 0.507 0.444
Mg 0.104 0.484 0.145
Mg 0.755 0.590 0.059
Mg 0.508 0.448 0.232
Mg 0.918 0.427 0.336
Mg 0.297 0.445 0.954
Mg 0.105 0.544 0.643
Mg 0.736 0.592 0.556
Mg 0.526 0.515 0.742
Mg 0.880 0.425 0.826
Sb 0.051 0.807 0.376
Sb 0.671 0.184 0.025
Sb 0.186 0.152 0.213
Sb 0.407 0.764 0.151
Sb 0.971 0.815 0.873
Sb 0.646 0.233 0.498
Sb 0.217 0.220 0.702
Sb 0.484 0.877 0.654
S 0.765 0.788 0.401
S 0.874 0.993 0.119
S 0.386 0.767 0.823
S 0.795 0.018 0.766
O 0.353 0.622 0.276
O 0.179 0.623 0.018
O 0.526 0.592 0.091
O 0.959 0.621 0.221
O 0.253 0.307 0.098
O 0.112 0.340 0.295
O 0.684 0.321 0.193
O 0.506 0.382 0.404
O 0.850 0.369 0.002
O 0.131 0.633 0.477
O 0.779 0.636 0.888
O 0.531 0.659 0.596
O 0.949 0.659 0.715
O 0.271 0.393 0.601
O 0.091 0.368 0.780
O 0.664 0.367 0.666
O 0.433 0.342 0.849
O 0.859 0.396 0.498
Mg has 4 to 6 S/O at 1.95–2.69 Å (uncounted ones from 2.37); Sb has 3 S/O at 1.93–2.53 Å.
Volume 16.17 Å³/atom. Energy +9.0 meV/atom.
By those neighbours, the Mg polyhedra share corners and edges with one another and form sheets; the Sb polyhedra share corners with one another and form isolated groups. All the bonds between cations and anions together form sheets.

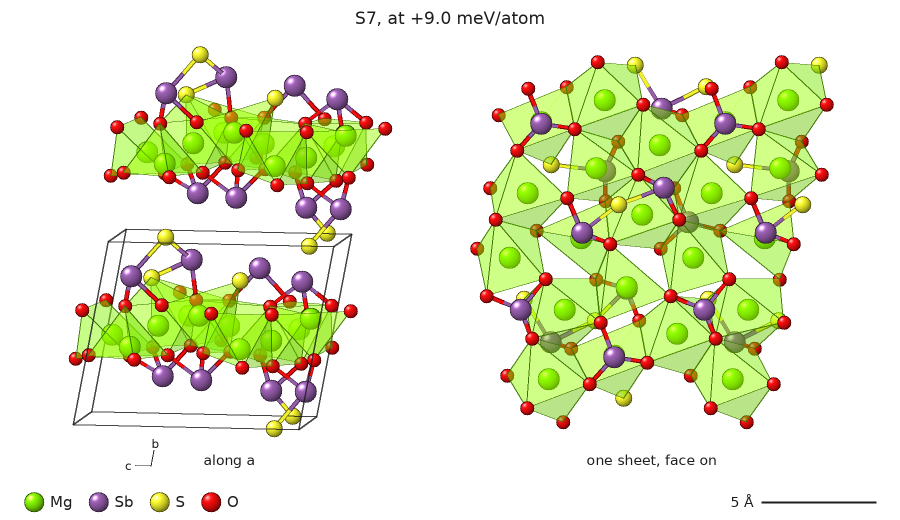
S7, at +9.0 meV/atom, seen along a (left) and as one sheet, face on (right), with its conventional cell outlined. Polyhedra are drawn round Mg.

S8, with 40 atoms in the cell that was calculated:
P1; a 5.275, b 8.031, c 16.141, α 80.9, β 81.9, γ 71.9
Mg 0.533 0.905 0.693
Mg 0.846 0.074 0.787
Mg 0.721 0.480 0.758
Mg 0.093 0.700 0.738
Mg 0.322 0.324 0.715
Mg 0.432 0.343 0.181
Mg 0.797 0.551 0.297
Mg 0.626 0.951 0.275
Mg 0.990 0.177 0.267
Mg 0.224 0.755 0.233
Sb 0.517 0.784 0.905
Sb 0.683 0.606 0.576
Sb 0.967 0.128 0.608
Sb 0.278 0.402 0.898
Sb 0.377 0.303 0.399
Sb 0.880 0.058 0.079
Sb 0.832 0.604 0.119
Sb 0.162 0.758 0.412
S 0.512 0.906 0.519
S 0.155 0.051 0.894
S 0.690 0.365 0.023
S 0.324 0.004 0.129
O 0.392 0.634 0.839
O 0.563 0.290 0.816
O 0.418 0.546 0.666
O 0.621 0.126 0.673
O 0.729 0.855 0.803
O 0.807 0.680 0.669
O 0.052 0.472 0.804
O 0.994 0.289 0.684
O 0.141 0.939 0.697
O 0.331 0.176 0.313
O 0.479 0.751 0.333
O 0.518 0.564 0.190
O 0.716 0.331 0.349
O 0.741 0.135 0.193
O 0.969 0.925 0.326
O 0.134 0.550 0.355
O 0.872 0.749 0.206
O 0.042 0.408 0.194
Mg has 4 to 6 S/O at 1.94–2.73 Å (uncounted ones from 2.39); Sb has 3 S/O at 1.92–2.47 Å.
Volume 15.97 Å³/atom. Energy +9.4 meV/atom.
By those neighbours, the Mg polyhedra share corners and edges with one another and form sheets; the Sb polyhedra share corners with one another and form isolated groups. All the bonds between cations and anions together form sheets.

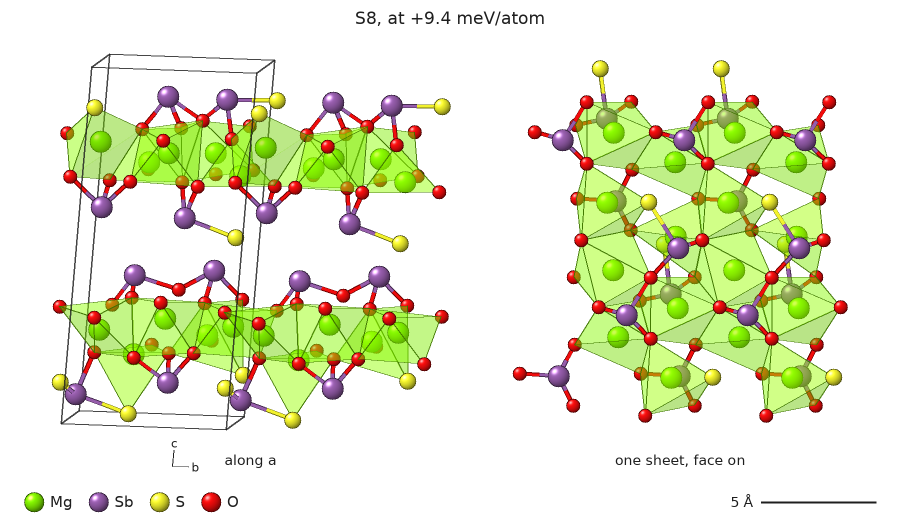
S8, at +9.4 meV/atom, seen along a (left) and as one sheet, face on (right), with its conventional cell outlined. Polyhedra are drawn round Mg.

S9, with 40 atoms in the cell that was calculated:
P1; a 5.213, b 8.108, c 16.815, α 93.7, β 94.9, γ 108.3
Mg 0.774 0.878 0.305
Mg 0.394 0.053 0.211
Mg 0.550 0.457 0.239
Mg 0.190 0.676 0.259
Mg 0.972 0.299 0.278
Mg 0.283 0.392 0.805
Mg 0.908 0.577 0.717
Mg 0.079 0.978 0.737
Mg 0.692 0.191 0.755
Mg 0.492 0.818 0.784
Sb 0.643 0.768 0.100
Sb 0.707 0.568 0.412
Sb 0.396 0.101 0.381
Sb 0.897 0.390 0.105
Sb 0.157 0.281 0.606
Sb 0.210 0.082 0.911
Sb 0.909 0.616 0.884
Sb 0.433 0.853 0.602
S 0.914 0.859 0.469
S 0.024 0.024 0.102
S 0.408 0.374 0.969
S 0.539 0.555 0.605
O 0.815 0.611 0.159
O 0.666 0.268 0.183
O 0.912 0.516 0.323
O 0.709 0.101 0.324
O 0.513 0.839 0.198
O 0.519 0.649 0.323
O 0.189 0.455 0.193
O 0.319 0.255 0.303
O 0.165 0.912 0.298
O 0.340 0.152 0.670
O 0.189 0.781 0.685
O 0.426 0.032 0.824
O 0.223 0.616 0.826
O 0.012 0.362 0.698
O 0.026 0.162 0.821
O 0.711 0.965 0.691
O 0.838 0.770 0.805
O 0.677 0.429 0.801
Mg has 4 to 6 S/O at 1.95–2.53 Å; Sb has 3 S/O at 1.94–2.64 Å.
Volume 16.73 Å³/atom. Energy +9.4 meV/atom.
By those neighbours, the Mg polyhedra share corners and edges with one another and form sheets; the Sb polyhedra share corners with one another and form isolated groups. All the bonds between cations and anions together form sheets.

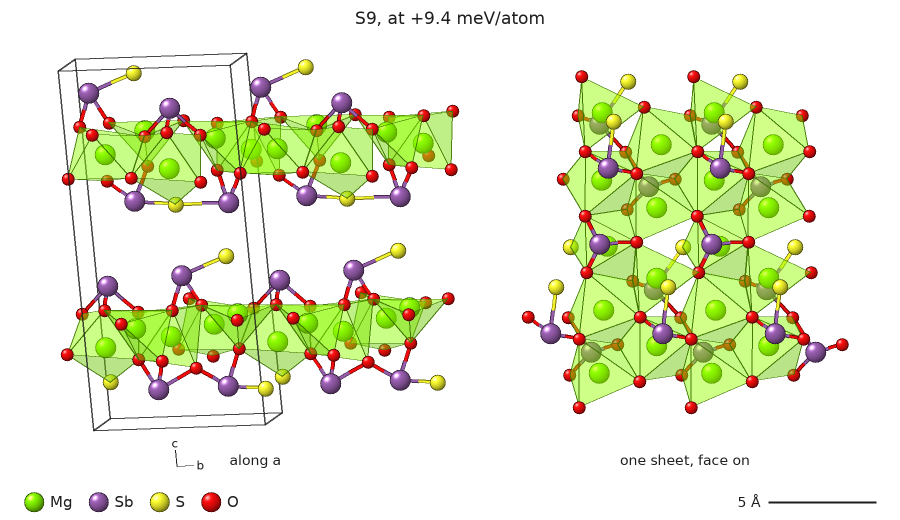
S9, at +9.4 meV/atom, seen along a (left) and as one sheet, face on (right), with its conventional cell outlined. Polyhedra are drawn round Mg.

S10, with 40 atoms in the cell that was calculated:
P1; a 8.041, b 9.645, c 10.527, α 64.8, β 70.7, γ 65.7
Mg 0.997 0.673 0.305
Mg 0.309 0.392 0.092
Mg 0.714 0.430 0.440
Mg 0.896 0.502 0.640
Mg 0.471 0.557 0.716
Mg 0.047 0.548 0.827
Mg 0.305 0.451 0.558
Mg 0.677 0.478 0.960
Mg 0.912 0.438 0.157
Mg 0.459 0.484 0.248
Sb 0.114 0.193 0.912
Sb 0.624 0.844 0.702
Sb 0.183 0.738 0.967
Sb 0.688 0.206 0.780
Sb 0.168 0.223 0.452
Sb 0.587 0.747 0.201
Sb 0.152 0.806 0.478
Sb 0.673 0.145 0.302
S 0.957 0.979 0.191
S 0.615 0.756 0.523
S 0.397 0.186 0.970
S 0.857 0.980 0.583
O 0.931 0.364 0.527
O 0.545 0.369 0.631
O 0.227 0.645 0.662
O 0.133 0.309 0.257
O 0.800 0.635 0.782
O 0.711 0.386 0.802
O 0.421 0.601 0.896
O 0.084 0.571 0.991
O 0.948 0.358 0.996
O 0.554 0.325 0.138
O 0.637 0.609 0.092
O 0.226 0.620 0.161
O 0.124 0.377 0.731
O 0.821 0.606 0.268
O 0.736 0.316 0.313
O 0.323 0.348 0.425
O 0.463 0.601 0.369
O 0.066 0.641 0.481
Mg has 4 to 6 S/O at 1.94–2.71 Å (uncounted ones from 2.38); Sb has 3 S/O at 1.93–2.54 Å.
Volume 16.53 Å³/atom. Energy +9.4 meV/atom.
By those neighbours, the Mg polyhedra share corners and edges with one another and form sheets; the Sb polyhedra share corners with one another and form isolated groups. All the bonds between cations and anions together form a three-dimensional network.

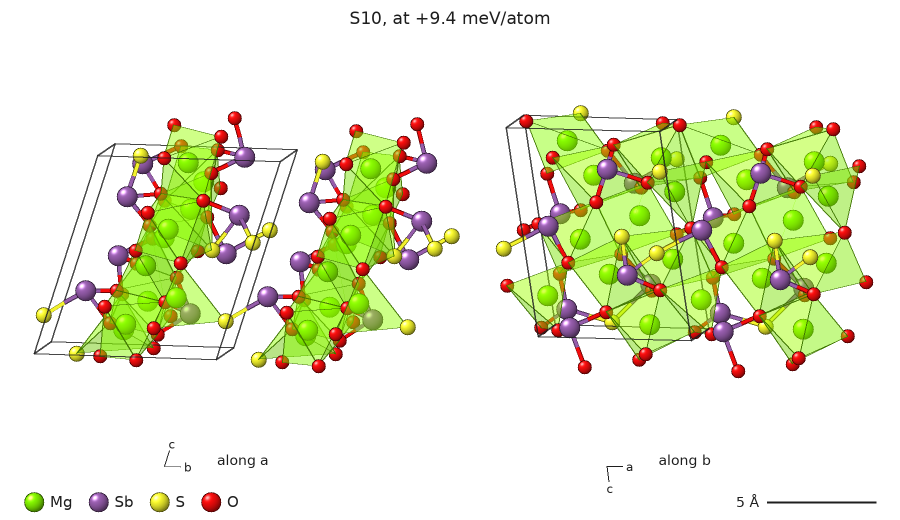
S10, at +9.4 meV/atom, seen along a (left) and along b (right), with its conventional cell outlined. Polyhedra are drawn round Mg.

S11, with 20 atoms in the cell that was calculated:
P1; a 5.361, b 8.014, c 8.219, α 71.7, β 87.5, γ 70.7
Mg 0.205 0.629 0.847
Mg 0.022 0.040 0.746
Mg 0.642 0.730 0.028
Mg 0.875 0.414 0.803
Mg 0.441 0.175 0.835
Sb 0.611 0.901 0.543
Sb 0.443 0.508 0.529
Sb 0.079 0.338 0.203
Sb 0.032 0.937 0.116
S 0.887 0.594 0.322
S 0.515 0.336 0.115
O 0.717 0.286 0.676
O 0.094 0.152 0.938
O 0.936 0.853 0.669
O 0.923 0.530 0.976
O 0.735 0.959 0.973
O 0.371 0.052 0.663
O 0.264 0.791 0.978
O 0.215 0.447 0.717
O 0.546 0.650 0.675
Mg has 4 to 6 S/O at 1.95–2.76 Å (uncounted ones from 2.43); Sb has 3 S/O at 1.93–2.44 Å.
Volume 15.78 Å³/atom. Energy +9.5 meV/atom.
By those neighbours, the Mg polyhedra share corners and edges with one another and form sheets; the Sb polyhedra share corners with one another and form isolated groups. All the bonds between cations and anions together form sheets.

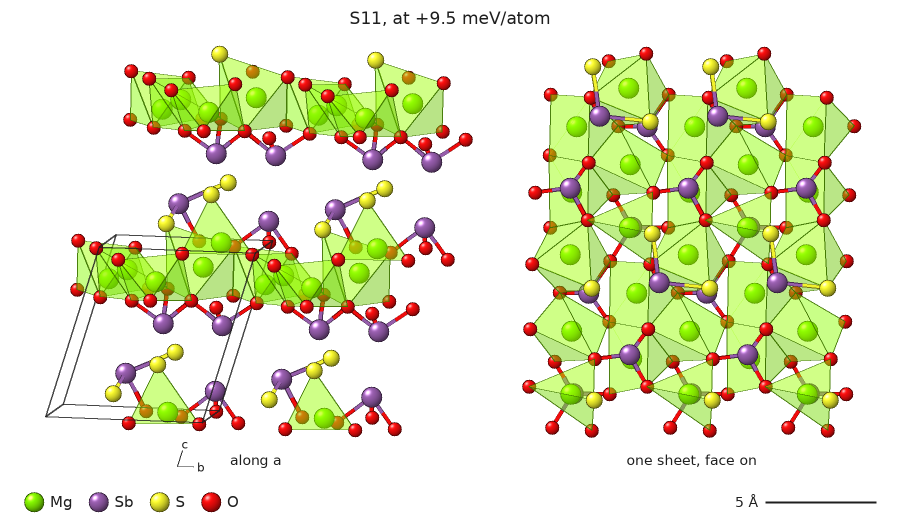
S11, at +9.5 meV/atom, seen along a (left) and as one sheet, face on (right), with its conventional cell outlined. Polyhedra are drawn round Mg.

S12, with 40 atoms in the cell that was calculated:
P1; a 5.202, b 8.135, c 17.030, α 99.5, β 91.1, γ 108.5
Mg 0.839 0.837 0.067
Mg 0.069 0.244 0.117
Mg 0.391 0.011 0.020
Mg 0.212 0.629 0.087
Mg 0.608 0.449 0.047
Mg 0.013 0.039 0.570
Mg 0.221 0.447 0.620
Mg 0.572 0.235 0.545
Mg 0.376 0.824 0.582
Mg 0.774 0.645 0.546
Sb 0.391 0.024 0.224
Sb 0.645 0.645 0.220
Sb 0.527 0.907 0.416
Sb 0.127 0.386 0.447
Sb 0.551 0.219 0.733
Sb 0.811 0.844 0.719
Sb 0.257 0.634 0.914
Sb 0.966 0.190 0.946
S 0.780 0.276 0.230
S 0.200 0.648 0.350
S 0.922 0.478 0.729
S 0.419 0.893 0.858
O 0.366 0.474 0.143
O 0.940 0.388 0.025
O 0.204 0.039 0.126
O 0.127 0.769 0.003
O 0.485 0.418 0.501
O 0.788 0.049 0.028
O 0.882 0.657 0.133
O 0.526 0.831 0.166
O 0.519 0.637 0.003
O 0.531 0.673 0.643
O 0.103 0.578 0.530
O 0.351 0.242 0.639
O 0.326 0.996 0.503
O 0.319 0.223 0.001
O 0.946 0.244 0.535
O 0.050 0.857 0.631
O 0.686 0.032 0.669
O 0.689 0.836 0.506
Mg has 4 to 6 S/O at 1.94–2.78 Å (uncounted ones from 2.40); Sb has 3 S/O at 1.95–2.38 Å.
Volume 16.80 Å³/atom. Energy +9.6 meV/atom.
By those neighbours, the Mg polyhedra share corners and edges with one another and form sheets; the Sb polyhedra share corners with one another and form isolated groups. All the bonds between cations and anions together form sheets.

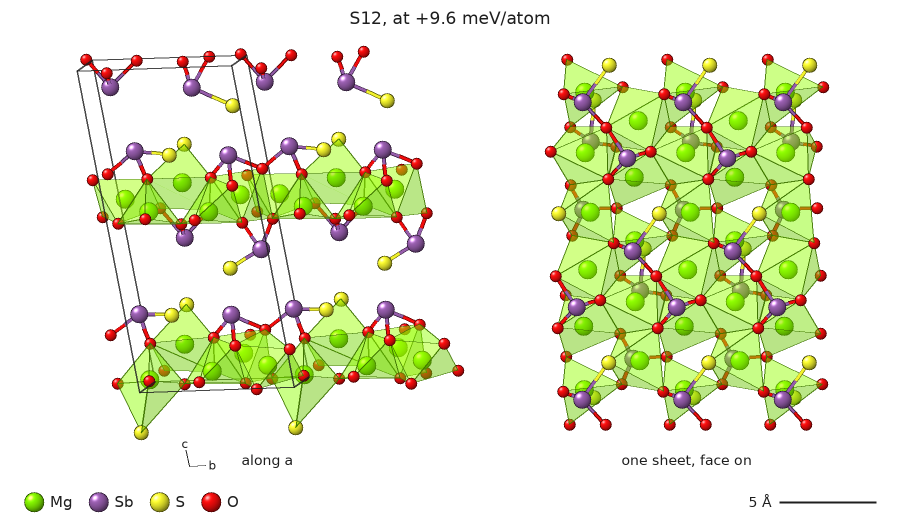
S12, at +9.6 meV/atom, seen along a (left) and as one sheet, face on (right), with its conventional cell outlined. Polyhedra are drawn round Mg.

S13, with 40 atoms in the cell that was calculated:
P1; a 7.961, b 9.690, c 10.513, α 99.0, β 109.3, γ 114.0
Mg 0.338 0.323 0.303
Mg 0.367 0.676 0.101
Mg 0.877 0.579 0.437
Mg 0.615 0.501 0.642
Mg 0.991 0.453 0.717
Mg 0.430 0.474 0.834
Mg 0.263 0.558 0.560
Mg 0.865 0.532 0.961
Mg 0.677 0.582 0.161
Mg 0.085 0.527 0.248
Sb 0.716 0.823 0.911
Sb 0.570 0.173 0.714
Sb 0.114 0.285 0.970
Sb 0.074 0.795 0.753
Sb 0.636 0.799 0.465
Sb 0.689 0.270 0.202
Sb 0.066 0.204 0.485
Sb 0.205 0.866 0.305
S 0.078 0.026 0.196
S 0.649 0.254 0.525
S 0.449 0.852 0.961
S 0.191 0.031 0.584
O 0.764 0.672 0.553
O 0.099 0.638 0.629
O 0.154 0.368 0.667
O 0.599 0.720 0.273
O 0.579 0.374 0.785
O 0.917 0.615 0.801
O 0.951 0.376 0.877
O 0.363 0.476 0.998
O 0.718 0.659 0.998
O 0.146 0.684 0.137
O 0.771 0.409 0.095
O 0.155 0.371 0.162
O 0.520 0.636 0.732
O 0.592 0.411 0.273
O 0.974 0.695 0.315
O 0.358 0.658 0.429
O 0.959 0.413 0.369
O 0.315 0.369 0.483
Mg has 4 to 6 S/O at 1.94–2.66 Å; Sb has 3 S/O at 1.92–2.48 Å (uncounted ones from 2.58).
Volume 16.47 Å³/atom. Energy +9.6 meV/atom.
By those neighbours, the Mg polyhedra share corners and edges with one another and form sheets; the Sb polyhedra share corners with one another and form isolated groups. All the bonds between cations and anions together form a three-dimensional network.

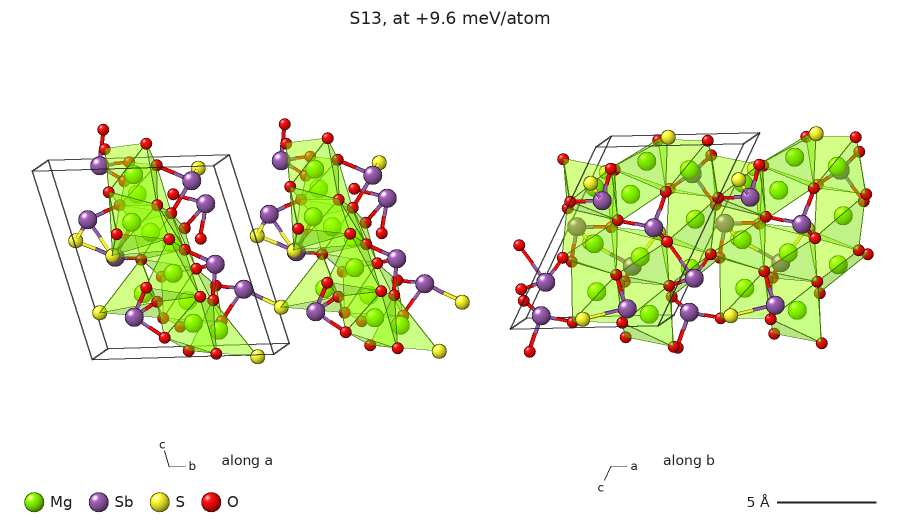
S13, at +9.6 meV/atom, seen along a (left) and along b (right), with its conventional cell outlined. Polyhedra are drawn round Mg.

S14, with 40 atoms in the cell that was calculated:
P1; a 8.018, b 8.541, c 10.704, α 93.4, β 108.9, γ 102.5
Mg 0.316 0.514 0.446
Mg 0.092 0.487 0.147
Mg 0.721 0.555 0.036
Mg 0.524 0.498 0.257
Mg 0.915 0.416 0.349
Mg 0.300 0.451 0.969
Mg 0.107 0.546 0.646
Mg 0.734 0.594 0.548
Mg 0.536 0.533 0.742
Mg 0.900 0.455 0.832
Sb 0.988 0.766 0.360
Sb 0.678 0.167 0.985
Sb 0.192 0.177 0.227
Sb 0.388 0.765 0.136
Sb 0.976 0.816 0.863
Sb 0.636 0.249 0.516
Sb 0.238 0.248 0.725
Sb 0.483 0.870 0.636
S 0.628 0.245 0.190
S 0.891 0.003 0.094
S 0.395 0.767 0.813
S 0.805 0.005 0.735
O 0.347 0.638 0.274
O 0.164 0.617 0.008
O 0.763 0.658 0.382
O 0.525 0.611 0.097
O 0.930 0.601 0.208
O 0.248 0.334 0.113
O 0.107 0.346 0.303
O 0.503 0.400 0.417
O 0.850 0.373 0.994
O 0.121 0.625 0.470
O 0.783 0.646 0.886
O 0.535 0.666 0.587
O 0.951 0.658 0.713
O 0.277 0.409 0.612
O 0.102 0.378 0.791
O 0.664 0.377 0.681
O 0.457 0.381 0.872
O 0.862 0.390 0.515
Mg has 4 to 6 S/O at 1.96–2.69 Å (uncounted ones from 2.39); Sb has 3 S/O at 1.93–2.52 Å.
Volume 16.77 Å³/atom. Energy +9.7 meV/atom.
By those neighbours, the Mg polyhedra share corners and edges with one another and form sheets; the Sb polyhedra share corners with one another and form isolated groups. All the bonds between cations and anions together form sheets.

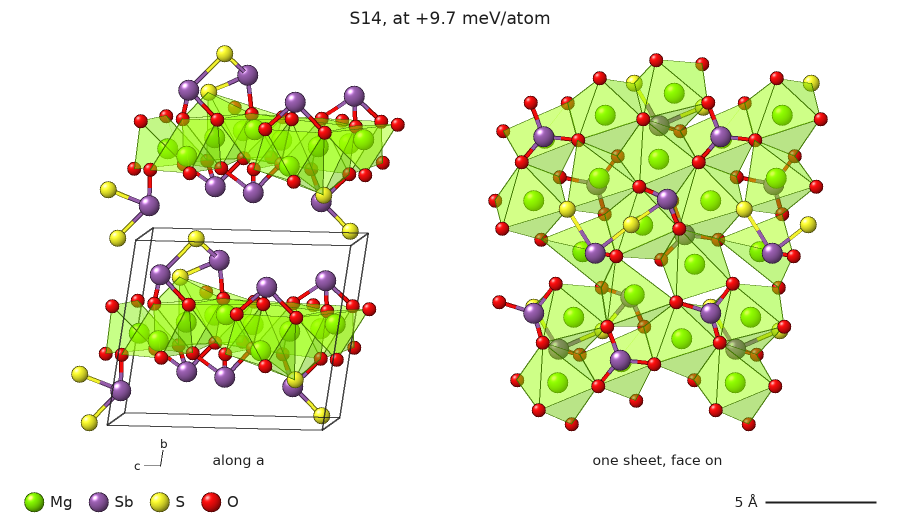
S14, at +9.7 meV/atom, seen along a (left) and as one sheet, face on (right), with its conventional cell outlined. Polyhedra are drawn round Mg.

S15, with 40 atoms in the cell that was calculated:
P1; a 5.333, b 8.002, c 15.794, α 80.0, β 82.3, γ 71.6
Mg 0.463 0.886 0.674
Mg 0.845 0.047 0.802
Mg 0.705 0.450 0.769
Mg 0.031 0.687 0.751
Mg 0.274 0.229 0.759
Mg 0.439 0.372 0.181
Mg 0.817 0.579 0.296
Mg 0.648 0.978 0.273
Mg 0.005 0.206 0.263
Mg 0.238 0.784 0.230
Sb 0.430 0.809 0.905
Sb 0.770 0.595 0.568
Sb 0.871 0.126 0.617
Sb 0.266 0.412 0.911
Sb 0.399 0.326 0.399
Sb 0.890 0.092 0.072
Sb 0.835 0.639 0.112
Sb 0.189 0.788 0.412
S 0.573 0.908 0.513
S 0.384 0.499 0.615
S 0.692 0.401 0.015
S 0.334 0.041 0.118
O 0.372 0.625 0.837
O 0.544 0.262 0.838
O 0.577 0.079 0.695
O 0.761 0.820 0.843
O 0.750 0.661 0.685
O 0.044 0.442 0.814
O 0.200 0.016 0.842
O 0.941 0.253 0.704
O 0.090 0.911 0.688
O 0.353 0.208 0.306
O 0.499 0.779 0.329
O 0.528 0.595 0.184
O 0.733 0.357 0.347
O 0.756 0.164 0.187
O 0.995 0.953 0.321
O 0.157 0.577 0.353
O 0.886 0.781 0.199
O 0.051 0.439 0.189
Mg has 4 to 6 S/O at 1.92–2.79 Å (uncounted ones from 2.42); Sb has 3 S/O at 1.93–2.46 Å.
Volume 15.69 Å³/atom. Energy +9.8 meV/atom.
By those neighbours, the Mg polyhedra share corners and edges with one another and form sheets; the Sb polyhedra share corners with one another and form isolated groups. All the bonds between cations and anions together form sheets.

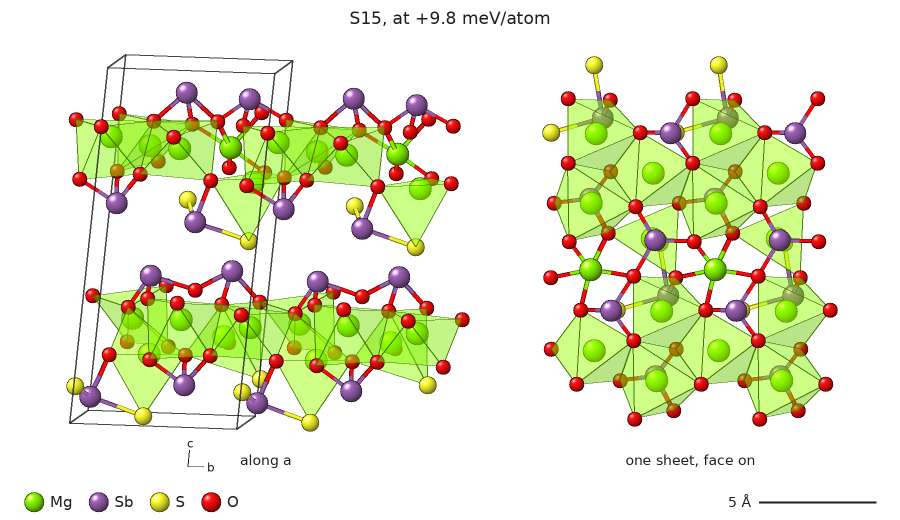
S15, at +9.8 meV/atom, seen along a (left) and as one sheet, face on (right), with its conventional cell outlined. Polyhedra are drawn round Mg where four to nine neighbours enclose it.

S16, with 40 atoms in the cell that was calculated:
P1; a 5.215, b 8.124, c 17.508, α 77.1, β 88.3, γ 71.5
Mg 0.184 0.870 0.937
Mg 0.961 0.277 0.888
Mg 0.627 0.039 0.981
Mg 0.817 0.662 0.919
Mg 0.418 0.476 0.958
Mg 0.950 0.008 0.427
Mg 0.719 0.419 0.379
Mg 0.387 0.180 0.469
Mg 0.581 0.802 0.407
Mg 0.178 0.617 0.445
Sb 0.646 0.074 0.779
Sb 0.405 0.690 0.789
Sb 0.513 0.794 0.576
Sb 0.808 0.347 0.546
Sb 0.412 0.212 0.271
Sb 0.161 0.833 0.276
Sb 0.750 0.652 0.088
Sb 0.047 0.207 0.056
S 0.260 0.329 0.778
S 0.300 0.039 0.631
S 0.034 0.468 0.273
S 0.578 0.905 0.142
O 0.673 0.512 0.865
O 0.083 0.416 0.981
O 0.824 0.076 0.877
O 0.891 0.795 0.000
O 0.465 0.387 0.488
O 0.232 0.078 0.974
O 0.150 0.695 0.871
O 0.511 0.871 0.839
O 0.498 0.664 0.000
O 0.434 0.655 0.351
O 0.843 0.556 0.470
O 0.596 0.214 0.366
O 0.652 0.938 0.489
O 0.702 0.246 0.002
O 0.994 0.218 0.463
O 0.916 0.835 0.362
O 0.272 0.014 0.329
O 0.266 0.800 0.490
Mg has 4 to 6 S/O at 1.94–2.49 Å (uncounted ones from 2.39); Sb has 3 S/O at 1.93–2.39 Å.
Volume 17.13 Å³/atom. Energy +9.8 meV/atom.
By those neighbours, the Mg polyhedra share corners and edges with one another and form sheets; the Sb polyhedra share corners with one another and form isolated groups. All the bonds between cations and anions together form sheets.

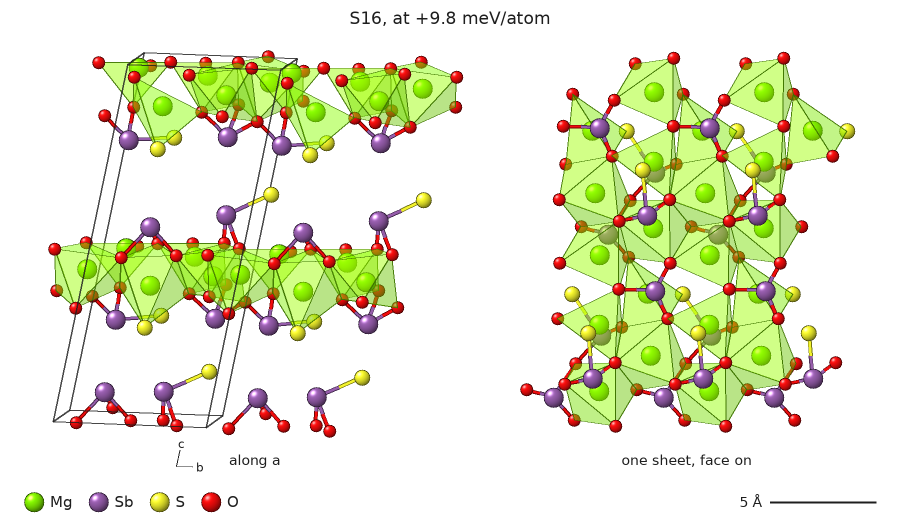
S16, at +9.8 meV/atom, seen along a (left) and as one sheet, face on (right), with its conventional cell outlined. Polyhedra are drawn round Mg.

S17, with 20 atoms in the cell that was calculated:
P1; a 5.379, b 8.067, c 8.088, α 107.1, β 92.9, γ 109.4
Mg 0.858 0.818 0.535
Mg 0.284 0.657 0.639
Mg 0.100 0.255 0.519
Mg 0.529 0.029 0.487
Mg 0.663 0.407 0.434
Sb 0.732 0.505 0.802
Sb 0.056 0.927 0.202
Sb 0.223 0.535 0.217
Sb 0.610 0.065 0.896
S 0.222 0.123 0.804
S 0.429 0.795 0.986
O 0.573 0.894 0.653
O 0.923 0.654 0.660
O 0.782 0.292 0.629
O 0.421 0.464 0.641
O 0.179 0.788 0.348
O 0.570 0.590 0.344
O 0.356 0.150 0.349
O 0.857 0.992 0.397
O 0.034 0.424 0.379
Mg has 4 to 6 S/O at 1.93–2.80 Å (uncounted ones from 2.34); Sb has 3 S/O at 1.93–2.41 Å.
Volume 15.61 Å³/atom. Energy +9.9 meV/atom.
By those neighbours, the Mg polyhedra share corners and edges with one another and form sheets; the Sb polyhedra share corners with one another and form isolated groups. All the bonds between cations and anions together form sheets.

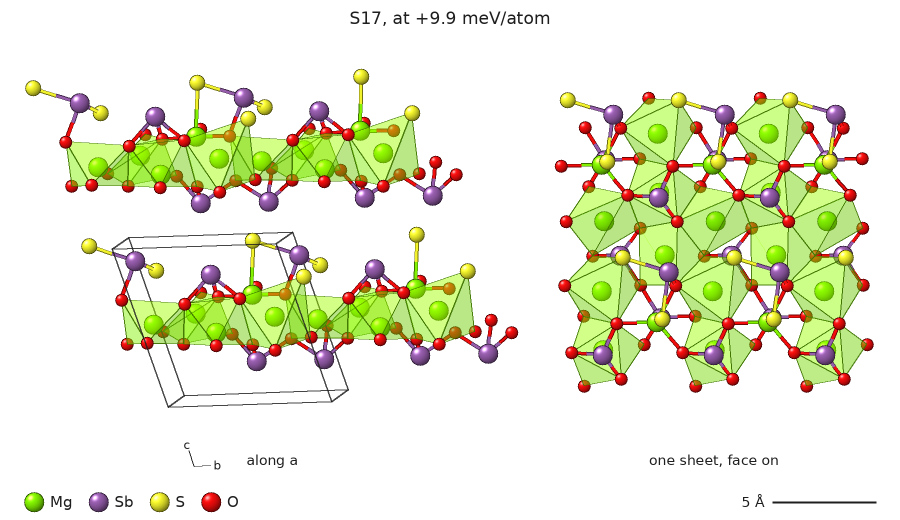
S17, at +9.9 meV/atom, seen along a (left) and as one sheet, face on (right), with its conventional cell outlined. Polyhedra are drawn round Mg where four to nine neighbours enclose it.

S18, with 20 atoms in the cell that was calculated:
P1; a 5.301, b 7.941, c 8.212, α 71.1, β 89.0, γ 72.7
Mg 0.399 0.739 0.465
Mg 0.752 0.961 0.477
Mg 0.563 0.365 0.413
Mg 0.994 0.501 0.547
Mg 0.183 0.049 0.634
Sb 0.143 0.216 0.204
Sb 0.591 0.234 0.778
Sb 0.521 0.661 0.868
Sb 0.938 0.693 0.182
S 0.101 0.636 0.771
S 0.313 0.915 0.976
O 0.748 0.761 0.369
O 0.104 0.002 0.392
O 0.285 0.269 0.628
O 0.251 0.599 0.348
O 0.482 0.194 0.306
O 0.509 0.844 0.637
O 0.907 0.420 0.299
O 0.644 0.466 0.612
O 0.798 0.119 0.620
Mg has 5 or 6 S/O at 1.94–2.68 Å (uncounted ones from 2.42); Sb has 3 S/O at 1.93–2.46 Å.
Volume 15.56 Å³/atom. Energy +10.0 meV/atom.
By those neighbours, the Mg polyhedra share corners and edges with one another and form sheets; the Sb polyhedra share corners with one another and form isolated groups. All the bonds between cations and anions together form sheets.

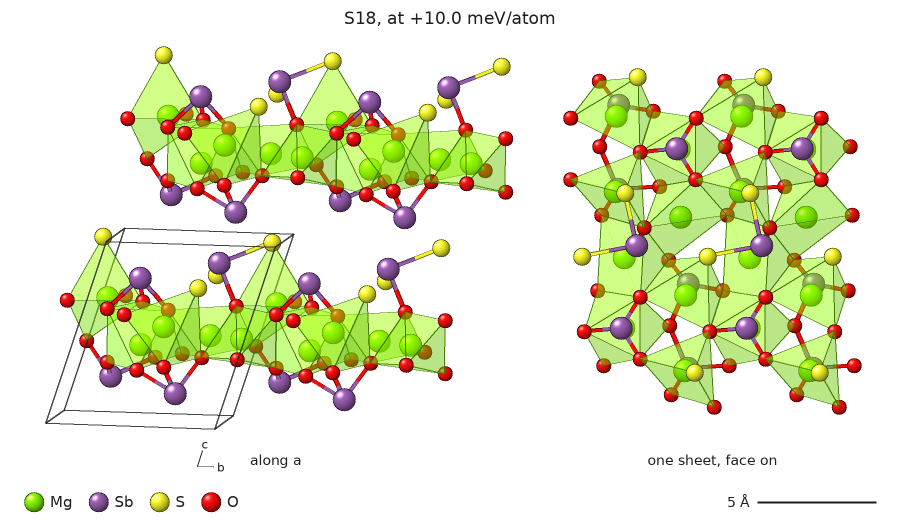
S18, at +10.0 meV/atom, seen along a (left) and as one sheet, face on (right), with its conventional cell outlined. Polyhedra are drawn round Mg.

S19, with 40 atoms in the cell that was calculated:
P1; a 5.358, b 8.043, c 15.915, α 78.9, β 80.5, γ 70.7
Mg 0.772 0.948 0.431
Mg 0.963 0.589 0.378
Mg 0.384 0.250 0.018
Mg 0.102 0.184 0.411
Mg 0.534 0.406 0.420
Mg 0.833 0.444 0.929
Mg 0.024 0.083 0.881
Mg 0.337 0.745 0.504
Mg 0.167 0.680 0.908
Mg 0.599 0.902 0.924
Sb 0.385 0.830 0.275
Sb 0.552 0.222 0.270
Sb 0.940 0.555 0.108
Sb 0.987 0.000 0.065
Sb 0.449 0.321 0.777
Sb 0.616 0.725 0.770
Sb 0.018 0.033 0.614
Sb 0.927 0.503 0.562
S 0.125 0.240 0.167
S 0.509 0.602 0.064
S 0.205 0.718 0.663
S 0.411 0.127 0.566
O 0.267 0.373 0.343
O 0.861 0.380 0.476
O 0.051 0.816 0.338
O 0.049 0.972 0.495
O 0.225 0.552 0.484
O 0.611 0.620 0.339
O 0.711 0.721 0.492
O 0.767 0.192 0.366
O 0.438 0.010 0.344
O 0.330 0.872 0.844
O 0.938 0.873 0.977
O 0.115 0.308 0.841
O 0.109 0.478 0.994
O 0.293 0.048 0.993
O 0.678 0.113 0.840
O 0.766 0.215 0.996
O 0.832 0.691 0.864
O 0.506 0.509 0.843
Mg has 4 to 6 S/O at 1.93–2.76 Å (uncounted ones from 2.39); Sb has 3 S/O at 1.93–2.45 Å.
Volume 15.78 Å³/atom. Energy +10.2 meV/atom.

S20, with 40 atoms in the cell that was calculated:
P1; a 8.044, b 9.712, c 10.538, α 64.9, β 70.8, γ 65.6
Mg 0.040 0.575 0.332
Mg 0.316 0.384 0.093
Mg 0.716 0.422 0.440
Mg 0.896 0.497 0.643
Mg 0.472 0.554 0.715
Mg 0.051 0.539 0.828
Mg 0.306 0.445 0.562
Mg 0.679 0.474 0.958
Mg 0.915 0.428 0.156
Mg 0.474 0.471 0.248
Sb 0.111 0.184 0.914
Sb 0.626 0.836 0.703
Sb 0.184 0.726 0.974
Sb 0.682 0.199 0.786
Sb 0.175 0.214 0.454
Sb 0.596 0.736 0.202
Sb 0.152 0.796 0.475
Sb 0.689 0.135 0.296
S 0.978 0.981 0.190
S 0.615 0.750 0.525
S 0.397 0.178 0.974
S 0.861 0.970 0.585
O 0.944 0.375 0.511
O 0.549 0.360 0.632
O 0.230 0.633 0.660
O 0.139 0.303 0.259
O 0.803 0.628 0.782
O 0.712 0.380 0.801
O 0.423 0.598 0.894
O 0.090 0.560 0.992
O 0.949 0.353 0.994
O 0.564 0.316 0.135
O 0.641 0.601 0.091
O 0.240 0.597 0.163
O 0.126 0.368 0.732
O 0.828 0.591 0.267
O 0.739 0.309 0.313
O 0.314 0.353 0.421
O 0.469 0.592 0.369
O 0.066 0.631 0.483
Mg has 4 to 6 S/O at 1.96–2.72 Å (uncounted ones from 2.46); Sb has 3 S/O at 1.93–2.55 Å.
Volume 16.68 Å³/atom. Energy +10.2 meV/atom.

S21, with 40 atoms in the cell that was calculated:
P1; a 5.204, b 8.134, c 17.029, α 85.9, β 83.8, γ 71.5
Mg 0.826 0.058 0.692
Mg 0.454 0.859 0.785
Mg 0.609 0.460 0.754
Mg 0.248 0.245 0.738
Mg 0.027 0.629 0.715
Mg 0.258 0.675 0.222
Mg 0.862 0.487 0.297
Mg 0.043 0.098 0.257
Mg 0.687 0.879 0.245
Mg 0.461 0.265 0.221
Sb 0.720 0.107 0.895
Sb 0.754 0.398 0.585
Sb 0.442 0.858 0.616
Sb 0.958 0.490 0.886
Sb 0.130 0.753 0.408
Sb 0.293 0.959 0.093
Sb 0.869 0.495 0.126
Sb 0.401 0.122 0.393
S 0.937 0.120 0.531
S 0.103 0.848 0.895
S 0.016 0.211 0.032
S 0.502 0.492 0.406
O 0.880 0.285 0.834
O 0.727 0.634 0.808
O 0.967 0.423 0.673
O 0.761 0.841 0.672
O 0.583 0.065 0.797
O 0.570 0.294 0.673
O 0.254 0.448 0.804
O 0.372 0.679 0.691
O 0.219 0.021 0.699
O 0.302 0.918 0.344
O 0.164 0.268 0.318
O 0.402 0.060 0.181
O 0.199 0.480 0.177
O 0.986 0.698 0.314
O 0.038 0.901 0.179
O 0.689 0.081 0.306
O 0.797 0.329 0.208
O 0.638 0.663 0.214
Mg has 4 to 6 S/O at 1.94–2.78 Å (uncounted ones from 2.40); Sb has 3 or 4 S/O at 1.93–2.76 Å.
Volume 16.98 Å³/atom. Energy +10.5 meV/atom.

S22, with 20 atoms in the cell that was calculated:
P1; a 5.311, b 7.931, c 8.400, α 70.3, β 83.6, γ 72.2
Mg 0.283 0.003 0.369
Mg 0.868 0.682 0.590
Mg 0.043 0.308 0.543
Mg 0.692 0.087 0.526
Mg 0.463 0.544 0.458
Sb 0.257 0.835 0.793
Sb 0.855 0.389 0.149
Sb 0.900 0.804 0.228
Sb 0.462 0.357 0.818
S 0.036 0.148 0.018
S 0.400 0.393 0.244
O 0.330 0.045 0.610
O 0.181 0.453 0.649
O 0.193 0.781 0.363
O 0.940 0.855 0.688
O 0.963 0.203 0.372
O 0.685 0.283 0.639
O 0.514 0.629 0.707
O 0.826 0.575 0.402
O 0.667 0.927 0.381
Mg has 4 or 5 S/O at 1.95–2.57 Å (uncounted ones from 2.46); Sb has 3 S/O at 1.93–2.45 Å.
Volume 15.86 Å³/atom. Energy +10.6 meV/atom.

S23, with 20 atoms in the cell that was calculated:
P1; a 5.285, b 8.136, c 8.527, α 97.5, β 104.0, γ 108.7
Mg 0.930 0.318 0.503
Mg 0.294 0.102 0.511
Mg 0.116 0.735 0.545
Mg 0.512 0.550 0.531
Mg 0.651 0.901 0.409
Sb 0.837 0.999 0.766
Sb 0.984 0.676 0.184
Sb 0.421 0.272 0.233
Sb 0.217 0.516 0.873
S 0.715 0.388 0.772
S 0.295 0.822 0.018
O 0.003 0.127 0.614
O 0.819 0.784 0.623
O 0.234 0.556 0.653
O 0.462 0.951 0.624
O 0.223 0.298 0.395
O 0.561 0.121 0.361
O 0.306 0.672 0.355
O 0.744 0.478 0.385
O 0.978 0.869 0.343
Mg has 5 or 6 S/O at 1.96–2.87 Å (uncounted ones from 2.87); Sb has 3 S/O at 1.94–2.54 Å.
Volume 16.41 Å³/atom. Energy +10.7 meV/atom.

S24, with 40 atoms in the cell that was calculated:
P1; a 8.061, b 8.315, c 10.577, α 95.0, β 108.8, γ 101.5
Mg 0.327 0.498 0.452
Mg 0.103 0.485 0.147
Mg 0.726 0.535 0.048
Mg 0.499 0.405 0.225
Mg 0.913 0.403 0.336
Mg 0.303 0.479 0.960
Mg 0.108 0.527 0.647
Mg 0.738 0.578 0.568
Mg 0.541 0.521 0.752
Mg 0.891 0.396 0.840
Sb 0.062 0.782 0.367
Sb 0.664 0.156 0.020
Sb 0.174 0.149 0.214
Sb 0.508 0.782 0.228
Sb 0.009 0.766 0.900
Sb 0.645 0.228 0.510
Sb 0.250 0.224 0.731
Sb 0.491 0.871 0.660
S 0.789 0.801 0.426
S 0.867 0.980 0.129
S 0.394 0.753 0.832
S 0.790 0.027 0.775
O 0.346 0.633 0.290
O 0.124 0.591 0.990
O 0.535 0.590 0.120
O 0.940 0.598 0.219
O 0.244 0.310 0.100
O 0.114 0.334 0.301
O 0.675 0.295 0.189
O 0.512 0.383 0.410
O 0.846 0.342 0.010
O 0.127 0.613 0.477
O 0.782 0.621 0.896
O 0.539 0.658 0.601
O 0.963 0.648 0.721
O 0.286 0.386 0.615
O 0.103 0.356 0.786
O 0.671 0.369 0.674
O 0.462 0.370 0.882
O 0.859 0.383 0.502
Mg has 4 to 6 S/O at 1.94–2.72 Å (uncounted ones from 2.60); Sb has 3 S/O at 1.94–2.51 Å.
Volume 16.21 Å³/atom. Energy +10.7 meV/atom.

S25, with 40 atoms in the cell that was calculated:
P1; a 5.302, b 7.931, c 15.876, α 91.3, β 92.2, γ 107.5
Mg 0.471 0.969 0.823
Mg 0.865 0.714 0.708
Mg 0.693 0.324 0.732
Mg 0.049 0.099 0.740
Mg 0.281 0.538 0.771
Mg 0.531 0.287 0.323
Mg 0.923 0.043 0.213
Mg 0.755 0.652 0.245
Mg 0.113 0.430 0.250
Mg 0.342 0.859 0.284
Sb 0.458 0.931 0.608
Sb 0.927 0.284 0.928
Sb 0.860 0.720 0.888
Sb 0.249 0.462 0.594
Sb 0.527 0.264 0.114
Sb 0.850 0.597 0.441
Sb 0.928 0.055 0.394
Sb 0.314 0.796 0.104
S 0.733 0.002 0.991
S 0.369 0.318 0.878
S 0.633 0.307 0.492
S 0.438 0.653 0.392
O 0.404 0.083 0.699
O 0.550 0.503 0.676
O 0.560 0.743 0.819
O 0.789 0.919 0.658
O 0.794 0.168 0.817
O 0.044 0.331 0.683
O 0.212 0.697 0.653
O 0.922 0.547 0.802
O 0.084 0.893 0.814
O 0.467 0.414 0.207
O 0.615 0.825 0.183
O 0.630 0.067 0.321
O 0.852 0.256 0.169
O 0.858 0.492 0.329
O 0.106 0.666 0.195
O 0.279 0.026 0.156
O 0.991 0.878 0.313
O 0.147 0.221 0.317
Mg has 4 or 5 S/O at 1.94–2.71 Å (uncounted ones from 2.37); Sb has 3 S/O at 1.92–2.46 Å.
Volume 15.89 Å³/atom. Energy +10.9 meV/atom.

S26, with 40 atoms in the cell that was calculated:
P1; a 8.096, b 9.521, c 10.550, α 99.0, β 109.9, γ 115.0
Mg 0.370 0.369 0.325
Mg 0.276 0.604 0.065
Mg 0.861 0.582 0.439
Mg 0.609 0.507 0.647
Mg 0.971 0.436 0.714
Mg 0.392 0.439 0.821
Mg 0.239 0.547 0.560
Mg 0.842 0.524 0.955
Mg 0.649 0.549 0.146
Mg 0.058 0.519 0.245
Sb 0.634 0.804 0.927
Sb 0.527 0.150 0.698
Sb 0.076 0.254 0.972
Sb 0.160 0.793 0.812
Sb 0.612 0.794 0.490
Sb 0.665 0.246 0.195
Sb 0.042 0.188 0.468
Sb 0.183 0.862 0.298
S 0.078 0.032 0.184
S 0.625 0.239 0.521
S 0.616 0.793 0.264
S 0.157 0.015 0.589
O 0.660 0.607 0.500
O 0.086 0.637 0.631
O 0.126 0.355 0.654
O 0.567 0.367 0.778
O 0.914 0.622 0.803
O 0.337 0.705 0.914
O 0.980 0.396 0.896
O 0.339 0.411 0.986
O 0.676 0.638 0.991
O 0.115 0.679 0.129
O 0.753 0.381 0.083
O 0.174 0.398 0.167
O 0.510 0.643 0.734
O 0.580 0.394 0.260
O 0.948 0.681 0.304
O 0.322 0.658 0.430
O 0.936 0.396 0.365
O 0.299 0.362 0.486
Mg has 5 or 6 S/O at 1.95–2.79 Å (uncounted ones from 2.73); Sb has 3 S/O at 1.93–2.52 Å.
Volume 16.22 Å³/atom. Energy +11.0 meV/atom.

S51, with 20 atoms in the cell that was calculated:
P1; a 5.327, b 8.250, c 8.331, α 69.5, β 82.5, γ 71.2
Mg 0.163 0.620 0.515
Mg 0.584 0.720 0.617
Mg 0.399 0.232 0.417
Mg 0.820 0.403 0.481
Mg 0.963 0.998 0.502
Sb 0.961 0.739 0.905
Sb 0.439 0.258 0.768
Sb 0.577 0.881 0.246
Sb 0.895 0.302 0.119
S 0.303 0.886 0.802
S 0.514 0.507 0.208
O 0.094 0.471 0.970
O 0.166 0.355 0.592
O 0.061 0.233 0.341
O 0.301 0.835 0.424
O 0.519 0.489 0.655
O 0.684 0.176 0.595
O 0.913 0.753 0.669
O 0.667 0.038 0.345
O 0.828 0.669 0.398
Mg has 5 or 6 S/O at 1.96–2.69 Å; Sb has 3 S/O at 1.96–2.41 Å.
Volume 16.23 Å³/atom. Energy +12.1 meV/atom.
By those neighbours, the Mg polyhedra share corners and edges with one another and form sheets; the Sb polyhedra share corners with one another and form isolated groups. All the bonds between cations and anions together form a three-dimensional network.

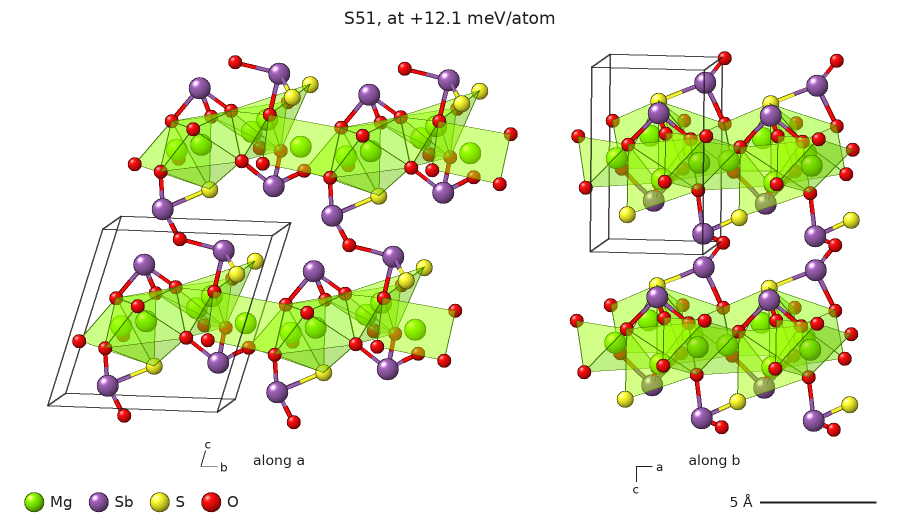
S51, at +12.1 meV/atom, seen along a (left) and along b (right), with its conventional cell outlined. Polyhedra are drawn round Mg.

S106, with 20 atoms in the cell that was calculated:
P1; a 5.328, b 8.030, c 8.359, α 73.7, β 83.8, γ 70.9
Mg 0.389 0.700 0.476
Mg 0.814 0.924 0.501
Mg 0.624 0.249 0.696
Mg 0.052 0.460 0.506
Mg 0.226 0.113 0.398
Sb 0.241 0.988 0.768
Sb 0.618 0.375 0.210
Sb 0.790 0.780 0.205
Sb 0.189 0.531 0.853
S 0.751 0.603 0.750
S 0.392 0.208 0.983
O 0.169 0.886 0.594
O 0.997 0.220 0.640
O 0.337 0.480 0.636
O 0.534 0.055 0.638
O 0.051 0.730 0.369
O 0.534 0.906 0.349
O 0.305 0.348 0.339
O 0.702 0.552 0.343
O 0.864 0.152 0.329
Mg has 4 to 6 S/O at 1.94–2.73 Å (uncounted ones from 2.47); Sb has 3 S/O at 1.92–2.43 Å.
Volume 16.21 Å³/atom. Energy +15.4 meV/atom.
By those neighbours, the Mg polyhedra share corners and edges with one another and form sheets; the Sb polyhedra share corners with one another and form isolated groups. All the bonds between cations and anions together form sheets.

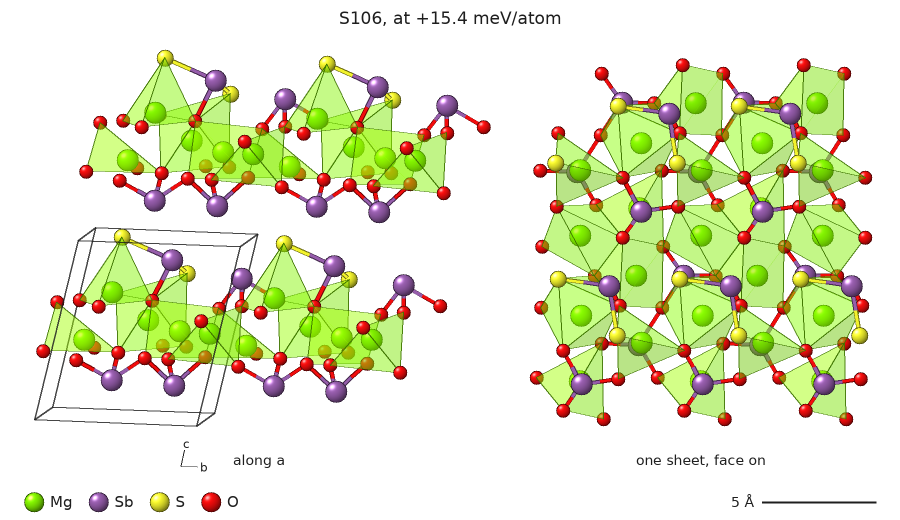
S106, at +15.4 meV/atom, seen along a (left) and as one sheet, face on (right), with its conventional cell outlined. Polyhedra are drawn round Mg.

The lowest state's formation energy from the elements is -2.021 eV per atom. It lies at +83.4 meV/atom against the lowest mixture of the competing phases that were tried. At 0 K in this potential, Mg5Sb4S2O9 is unstable against decomposition into MgO, MgSb2O4 and Sb2S3. In this potential, at 100, 200, 300, 450, 600, 750 and 900 K Mg5Sb4S2O9 is unstable, and would split into MgO, MgSb2O4 and Sb2S3.
